# The search for the structures of Au5I4Cl

The nominal charges in Au5I4Cl are Au +1, I -1 and Cl -1. A search relaxed 30168 starts, in cells of up to 60 atoms, and found 2529 distinct states, numbered from the lowest. These energies come from a learned interatomic potential, not from DFT, and are for static structures at zero pressure. They are in meV per atom above the lowest state. A structure is given by its space group, its conventional cell in Å and degrees, and one atom of each site, with its Wyckoff position and fractional coordinates. Wave vectors and meshes refer to the primitive cell that was calculated, which isn't always the one printed. An atom's neighbours are those within 1.2 times the distance of its nearest, with each distance scaled by the two atoms' covalent radii, and any within the sum of those radii.

## The course of the search

Of the states, 498 lie within 5 meV/atom of the lowest, 684 within 10, 945 within 25, 1532 within 50 and 2509 within 100. After the first search, 3 more lineages each began from starts of their own, and then all were merged. Before the merger the first search ended at +1.7 meV/atom, and the others at +0.9, +0.8 and 0.0. No start reached the lowest state directly: it came from changing or reordering another. Within 50 meV/atom of it, starts reached 1530 states, 954 of them only once and 162 twice. By the Chao1 estimate about 2789 more in that range were missed.

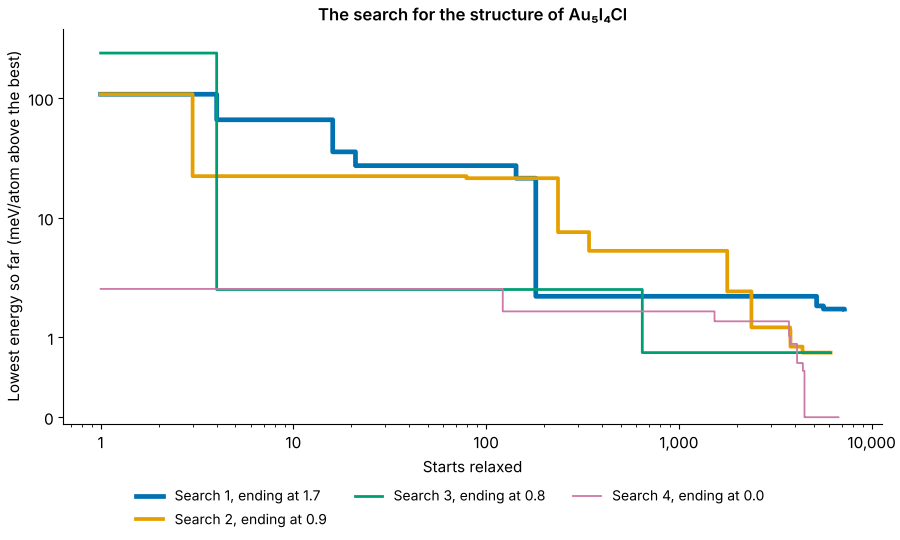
The lowest energy against the number of starts in 4 independent searches, which ended at 1.7, 0.9, 0.8 and 0.0 meV/atom above the lowest state. The curves use each state's final energy, so a curve can fall below the end that its search recorded. They were then merged, and 3,960 more starts, not shown, found nothing lower. The energy axis is linear up to 1 meV/atom and logarithmic above.

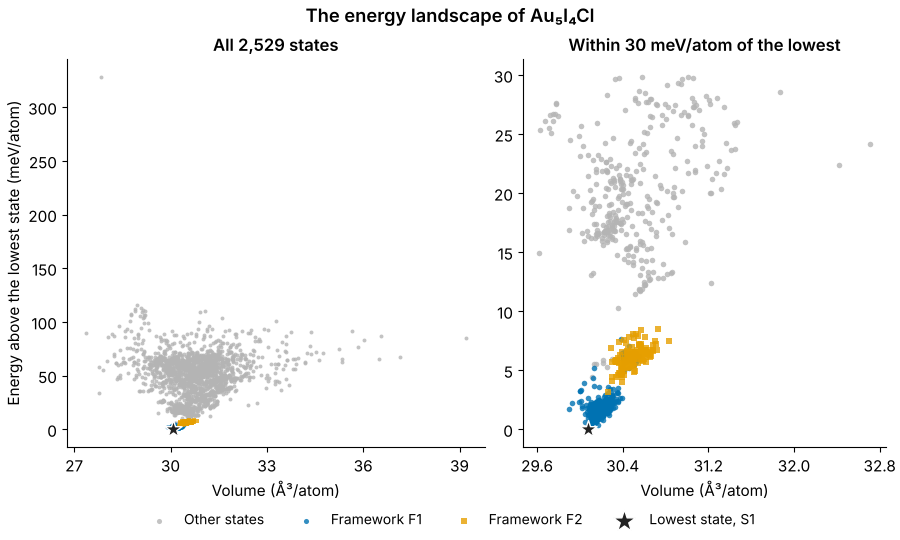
The energy and volume of the 2,529 states that the search relaxed fully, of which 1,014 lie within 30 meV/atom of the lowest. The lowest, S1, has space group P1 and 30.07 Å³/atom. Only the lower starts were followed to the end, so high states are under-counted. A framework's colour marks any state that loosely matches its geometry, in a cell of any size.

## The low-lying structures

S1, with 40 atoms in the cell that was calculated:
P1; a 6.037, b 14.614, c 15.235, α 66.4, β 78.6, γ 90.0
Au 0.352 0.000 0.799
Au 0.851 0.000 0.799
Au 0.151 0.501 0.698
Au 0.254 0.501 0.494
Au 0.543 0.005 0.397
Au 0.061 0.005 0.396
Au 0.356 0.508 0.291
Au 0.451 0.507 0.100
Au 0.760 0.997 0.000
Au 0.241 0.997 0.000
Au 0.549 0.499 0.904
Au 0.651 0.501 0.698
Au 0.950 0.001 0.598
Au 0.452 0.001 0.598
Au 0.754 0.503 0.493
Au 0.853 0.495 0.297
Au 0.151 0.001 0.198
Au 0.651 0.001 0.198
Au 0.948 0.493 0.106
Au 0.049 0.501 0.903
I 0.166 0.842 0.669
I 0.069 0.343 0.864
I 0.234 0.658 0.533
I 0.136 0.159 0.728
I 0.378 0.843 0.245
I 0.276 0.346 0.449
I 0.562 0.842 0.876
I 0.465 0.344 0.072
I 0.631 0.657 0.739
I 0.530 0.150 0.941
I 0.772 0.851 0.456
I 0.672 0.345 0.657
I 0.839 0.658 0.325
I 0.740 0.159 0.521
I 0.027 0.655 0.948
I 0.925 0.159 0.152
Cl 0.432 0.649 0.138
Cl 0.329 0.145 0.342
Cl 0.973 0.857 0.055
Cl 0.872 0.353 0.259
Au has 2 I/Cl at 2.37–2.61 Å.
Volume 30.07 Å³/atom. Energy 0.0 meV/atom.
By those neighbours, the Au polyhedra share corners with one another and form chains. All the bonds between cations and anions together form chains.

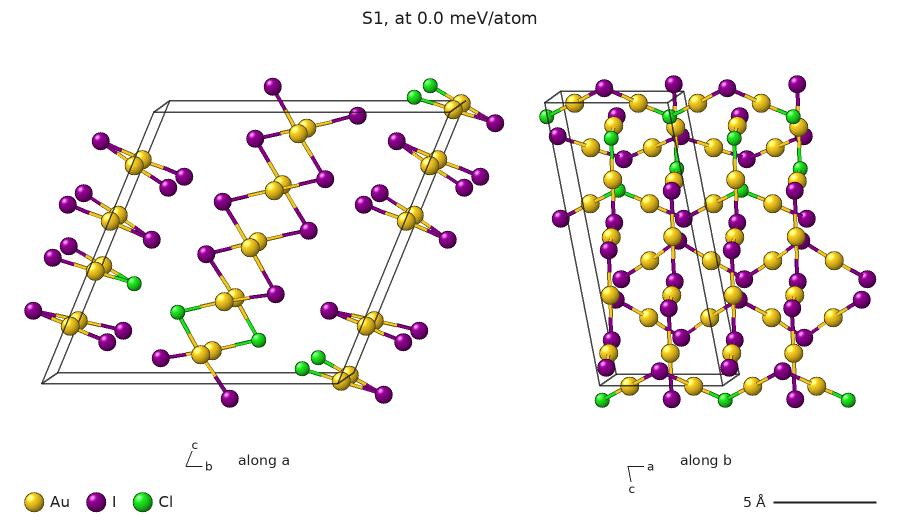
S1, at 0.0 meV/atom, seen along a (left) and along b (right), with its conventional cell outlined.

S2, with 40 atoms in the cell that was calculated:
C2/m; a 27.108, b 6.087, c 17.849, α 90.0, β 125.2, γ 90.0
Au 8j 0.347 0.761 0.702
Au 4i 0.800 0.500 0.097
Au 4i 0.899 0.500 0.298
Au 8j 0.047 0.262 0.102
Au 2d 0.000 0.500 0.500
Au 4f 0.250 0.250 0.500
Au 4i 0.799 0.000 0.099
Au 4i 0.900 0.000 0.298
Au 2c 0.000 0.000 0.500
I 4i 0.608 0.500 0.071
I 4i 0.115 0.000 0.570
I 4i 0.784 0.500 0.227
I 4i 0.810 0.500 0.461
I 4i 0.316 0.000 0.966
I 4i 0.986 0.500 0.633
I 4i 0.910 0.000 0.675
I 4i 0.913 0.000 0.165
Cl 4i 0.291 0.000 0.729
Cl 4i 0.990 0.500 0.129
Au has 2 I/Cl at 2.36–2.61 Å.
Volume 30.07 Å³/atom. Energy +0.1 meV/atom.
By those neighbours, the Au polyhedra share corners with one another and form chains. All the bonds between cations and anions together form chains.

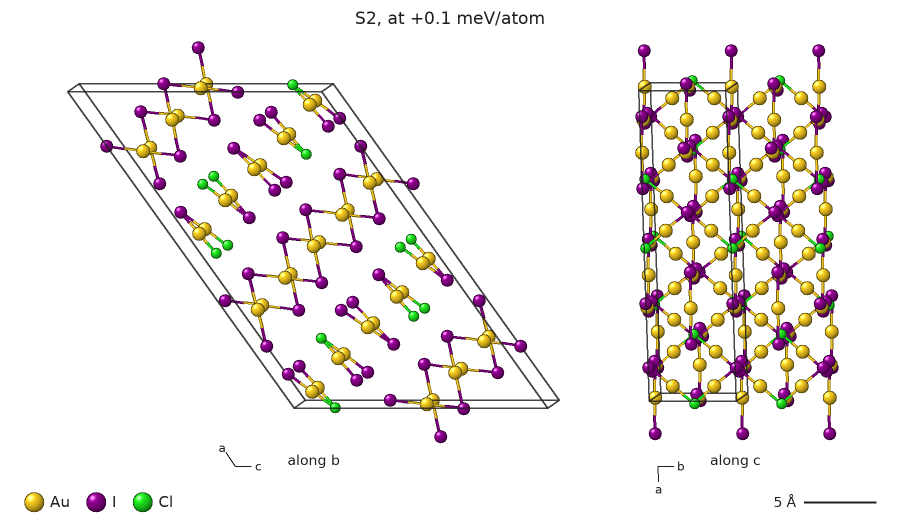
S2, at +0.1 meV/atom, seen along b (left) and along c (right), with its conventional cell outlined.

S3, with 40 atoms in the cell that was calculated:
Cm; a 30.484, b 5.967, c 14.565, α 90.0, β 114.8, γ 90.0
Au 4b 0.400 0.251 0.996
Au 2a 0.348 0.500 0.493
Au 2a 0.252 0.500 0.491
Au 4b 0.201 0.250 0.999
Au 2a 0.146 0.500 0.490
Au 2a 0.052 0.500 0.493
Au 4b 0.002 0.249 0.002
Au 2a 0.451 0.000 0.499
Au 2a 0.351 0.000 0.505
Au 4b 0.300 0.751 0.996
Au 2a 0.256 0.000 0.508
Au 2a 0.150 0.000 0.507
Au 4b 0.102 0.749 0.002
Au 2a 0.054 0.000 0.505
Au 2a 0.451 0.500 0.499
I 2a 0.332 0.500 0.157
I 2a 0.428 0.500 0.652
I 2a 0.367 0.500 0.834
I 2a 0.134 0.500 0.163
I 2a 0.229 0.500 0.641
I 2a 0.170 0.500 0.837
I 2a 0.434 0.000 0.157
I 2a 0.035 0.500 0.652
I 2a 0.367 0.000 0.346
I 2a 0.469 0.000 0.842
I 2a 0.232 0.000 0.160
I 2a 0.173 0.000 0.357
I 2a 0.268 0.000 0.835
I 2a 0.035 0.000 0.164
I 2a 0.474 0.500 0.346
I 2a 0.070 0.000 0.841
Cl 2a 0.273 0.500 0.351
Cl 2a 0.070 0.500 0.351
Cl 2a 0.332 0.000 0.648
Cl 2a 0.130 0.000 0.647
Au has 2 I/Cl at 2.36–2.60 Å.
Volume 30.07 Å³/atom. Energy +0.2 meV/atom.
By those neighbours, the Au polyhedra share corners with one another and form chains. All the bonds between cations and anions together form chains.

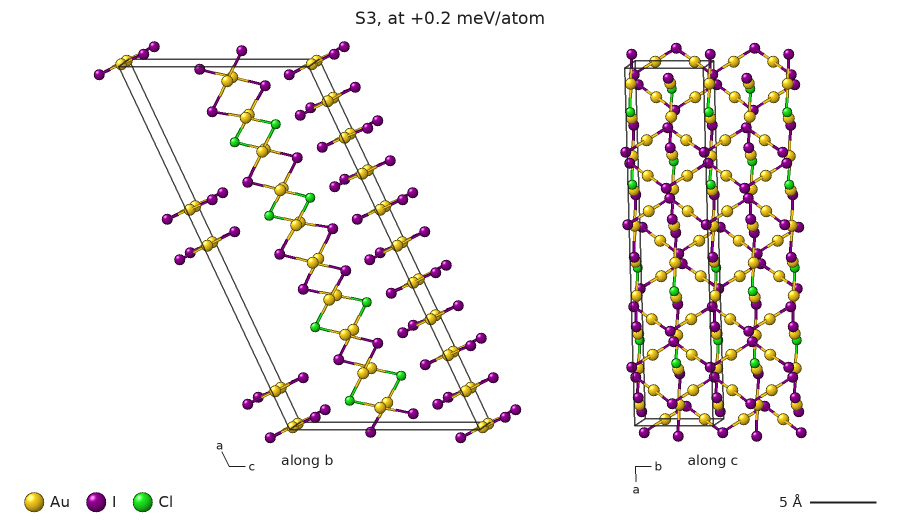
S3, at +0.2 meV/atom, seen along b (left) and along c (right), with its conventional cell outlined.

S4, with 40 atoms in the cell that was calculated:
C2/m; a 29.878, b 6.080, c 14.519, α 90.0, β 114.2, γ 90.0
Au 8j 0.148 0.740 0.992
Au 4i 0.201 0.000 0.502
Au 4i 0.301 0.000 0.500
Au 4i 0.402 0.000 0.503
Au 2d 0.000 0.500 0.500
Au 8j 0.051 0.261 0.007
Au 4e 0.250 0.250 0.000
Au 4i 0.400 0.500 0.499
Au 2c 0.000 0.000 0.500
I 4i 0.216 0.000 0.842
I 4i 0.118 0.000 0.341
I 4i 0.283 0.000 0.661
I 4i 0.177 0.000 0.145
I 4i 0.320 0.000 0.341
I 4i 0.484 0.000 0.663
I 4i 0.021 0.000 0.855
I 4i 0.419 0.500 0.338
Cl 4i 0.421 0.000 0.852
Cl 4i 0.379 0.000 0.148
Au has 2 I/Cl at 2.36–2.61 Å.
Volume 30.08 Å³/atom. Energy +0.2 meV/atom.
By those neighbours, the Au polyhedra share corners with one another and form chains. All the bonds between cations and anions together form chains.

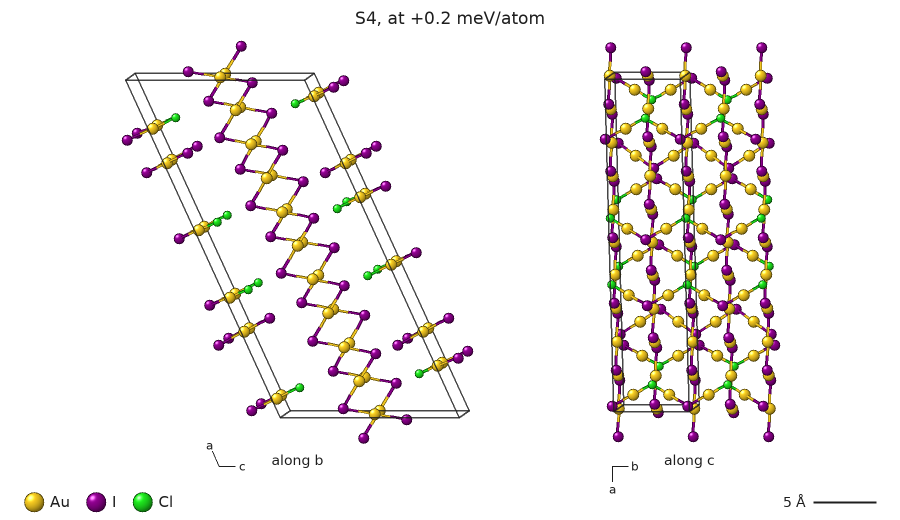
S4, at +0.2 meV/atom, seen along b (left) and along c (right), with its conventional cell outlined.

S5, with 40 atoms in the cell that was calculated:
C2/m; a 27.323, b 6.030, c 17.954, α 90.0, β 125.5, γ 90.0
Au 8j 0.051 0.241 0.599
Au 2b 0.000 0.500 0.000
Au 4i 0.604 0.000 0.206
Au 4e 0.750 0.750 0.000
Au 4i 0.200 0.500 0.406
Au 4i 0.296 0.500 0.596
Au 4i 0.898 0.000 0.792
Au 2a 0.000 0.000 0.000
Au 8j 0.149 0.749 0.799
I 4i 0.311 0.000 0.963
I 4i 0.989 0.500 0.134
I 4i 0.985 0.500 0.619
I 4i 0.206 0.500 0.755
I 4i 0.719 0.000 0.282
I 4i 0.385 0.500 0.924
I 4i 0.913 0.000 0.167
I 4i 0.907 0.000 0.655
Cl 4i 0.809 0.500 0.470
Cl 4i 0.891 0.000 0.425
Au has 2 I/Cl at 2.37–2.61 Å.
Volume 30.10 Å³/atom. Energy +0.2 meV/atom.
By those neighbours, the Au polyhedra share corners with one another and form chains. All the bonds between cations and anions together form chains.

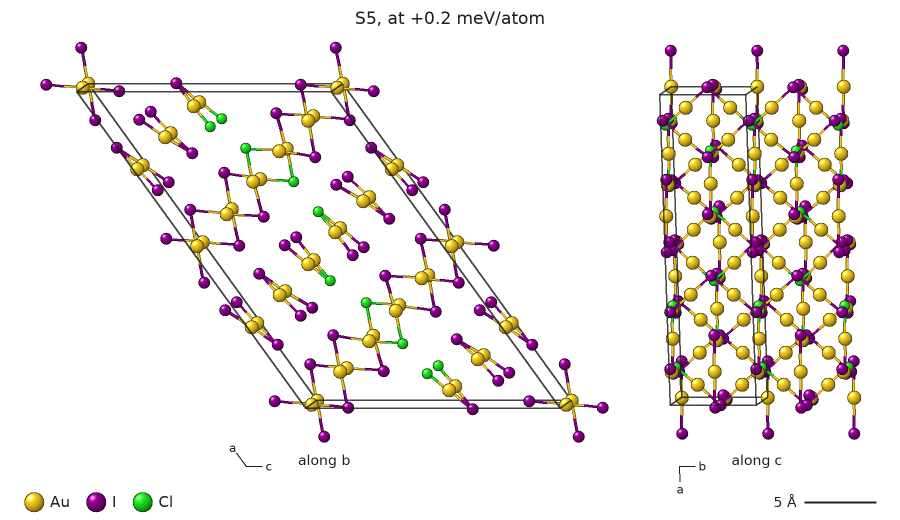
S5, at +0.2 meV/atom, seen along b (left) and along c (right), with its conventional cell outlined.

S6, with 40 atoms in the cell that was calculated:
Cm; a 27.428, b 6.054, c 17.920, α 90.0, β 125.8, γ 90.0
Au 4b 0.895 0.249 0.089
Au 2a 0.947 0.500 0.680
Au 2a 0.846 0.500 0.488
Au 4b 0.198 0.760 0.688
Au 2a 0.744 0.500 0.297
Au 2a 0.648 0.500 0.094
Au 4b 0.994 0.740 0.290
Au 2a 0.047 0.000 0.887
Au 2a 0.947 0.000 0.684
Au 4b 0.296 0.251 0.888
Au 2a 0.846 0.000 0.488
Au 2a 0.745 0.000 0.293
Au 4b 0.096 0.250 0.489
Au 2a 0.644 0.000 0.090
Au 2a 0.043 0.500 0.883
I 2a 0.136 0.500 0.716
I 2a 0.632 0.000 0.223
I 2a 0.957 0.500 0.543
I 2a 0.954 0.500 0.050
I 2a 0.928 0.500 0.806
I 2a 0.763 0.500 0.171
I 2a 0.237 0.000 0.927
I 2a 0.735 0.500 0.433
I 2a 0.060 0.000 0.754
I 2a 0.056 0.000 0.261
I 2a 0.024 0.000 0.502
I 2a 0.533 0.500 0.018
I 2a 0.352 0.500 0.842
I 2a 0.839 0.000 0.135
I 2a 0.158 0.500 0.959
I 2a 0.167 0.500 0.475
Cl 2a 0.937 0.500 0.316
Cl 2a 0.254 0.000 0.662
Cl 2a 0.849 0.000 0.361
Cl 2a 0.842 0.000 0.615
Au has 2 I/Cl at 2.33–2.61 Å.
Volume 30.17 Å³/atom. Energy +0.4 meV/atom.
By those neighbours, the Au polyhedra share corners with one another and form chains. All the bonds between cations and anions together form chains.

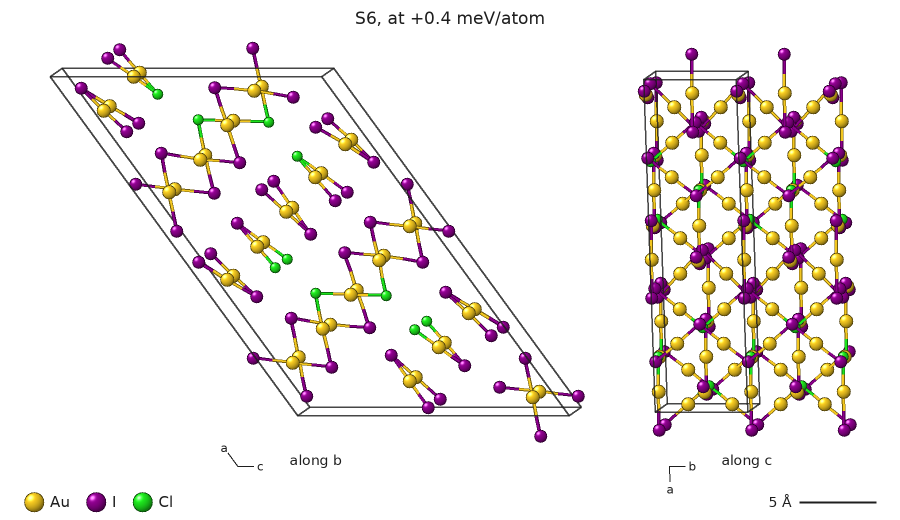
S6, at +0.4 meV/atom, seen along b (left) and along c (right), with its conventional cell outlined.

S7, with 40 atoms in the cell that was calculated:
Cm; a 29.964, b 6.050, c 14.580, α 90.0, β 114.3, γ 90.0
Au 4b 0.400 0.240 0.008
Au 2a 0.349 0.500 0.501
Au 2a 0.249 0.500 0.500
Au 4b 0.199 0.254 0.000
Au 2a 0.146 0.500 0.495
Au 2a 0.049 0.500 0.498
Au 4b 0.498 0.761 0.994
Au 2a 0.450 0.000 0.501
Au 2a 0.350 0.000 0.500
Au 4b 0.298 0.753 0.999
Au 2a 0.251 0.000 0.505
Au 2a 0.148 0.000 0.505
Au 4b 0.100 0.741 0.008
Au 2a 0.051 0.000 0.504
Au 2a 0.450 0.500 0.503
I 2a 0.333 0.500 0.157
I 2a 0.431 0.500 0.662
I 2a 0.267 0.500 0.341
I 2a 0.372 0.500 0.855
I 2a 0.228 0.500 0.655
I 2a 0.065 0.500 0.334
I 2a 0.167 0.500 0.839
I 2a 0.032 0.500 0.659
I 2a 0.368 0.000 0.340
I 2a 0.227 0.000 0.157
I 2a 0.334 0.000 0.663
I 2a 0.168 0.000 0.349
I 2a 0.264 0.000 0.839
I 2a 0.028 0.000 0.146
I 2a 0.469 0.500 0.345
I 2a 0.068 0.000 0.855
Cl 2a 0.128 0.500 0.149
Cl 2a 0.428 0.000 0.149
Cl 2a 0.470 0.000 0.853
Cl 2a 0.127 0.000 0.645
Au has 2 I/Cl at 2.37–2.61 Å.
Volume 30.10 Å³/atom. Energy +0.4 meV/atom.
By those neighbours, the Au polyhedra share corners with one another and form chains. All the bonds between cations and anions together form chains.

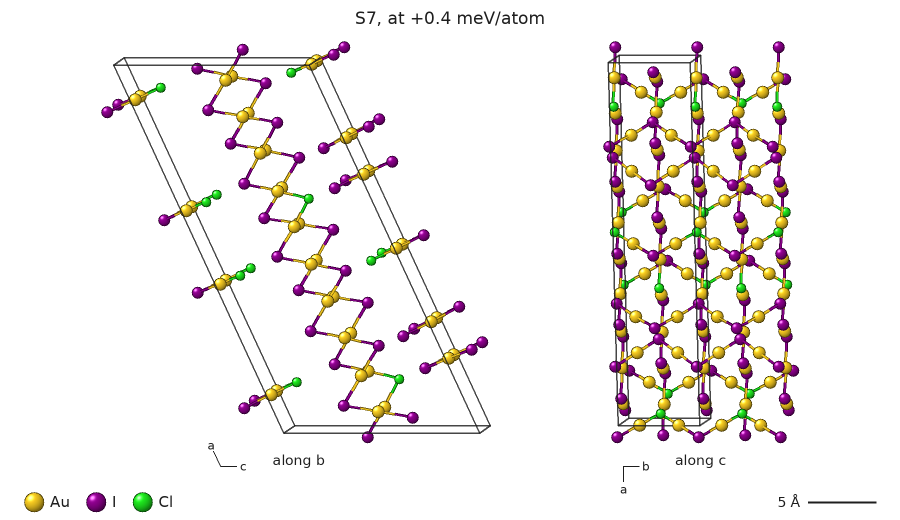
S7, at +0.4 meV/atom, seen along b (left) and along c (right), with its conventional cell outlined.

S8, with 40 atoms in the cell that was calculated:
Cm; a 29.862, b 6.065, c 14.581, α 90.0, β 114.2, γ 90.0
Au 4b 0.903 0.741 0.008
Au 2a 0.849 0.000 0.494
Au 2a 0.749 0.000 0.495
Au 4b 0.701 0.761 0.997
Au 2a 0.649 0.000 0.494
Au 2a 0.552 0.000 0.502
Au 4b 0.502 0.755 0.004
Au 2a 0.955 0.500 0.507
Au 2a 0.852 0.500 0.498
Au 4b 0.802 0.250 0.004
Au 2a 0.750 0.500 0.495
Au 2a 0.650 0.500 0.495
Au 4b 0.604 0.241 0.013
Au 2a 0.550 0.500 0.496
Au 2a 0.952 0.000 0.496
I 2a 0.841 0.000 0.162
I 2a 0.932 0.000 0.652
I 2a 0.767 0.000 0.335
I 2a 0.872 0.000 0.855
I 2a 0.731 0.000 0.655
I 2a 0.565 0.000 0.337
I 2a 0.538 0.000 0.667
I 2a 0.875 0.500 0.344
I 2a 0.971 0.500 0.844
I 2a 0.731 0.500 0.149
I 2a 0.832 0.500 0.655
I 2a 0.668 0.500 0.335
I 2a 0.765 0.500 0.845
I 2a 0.529 0.500 0.160
I 2a 0.631 0.500 0.654
I 2a 0.576 0.500 0.860
Cl 2a 0.630 0.000 0.152
Cl 2a 0.673 0.000 0.856
Cl 2a 0.931 0.500 0.148
Cl 2a 0.973 0.000 0.357
Au has 2 I/Cl at 2.36–2.61 Å.
Volume 30.11 Å³/atom. Energy +0.4 meV/atom.
By those neighbours, the Au polyhedra share corners with one another and form chains. All the bonds between cations and anions together form chains.

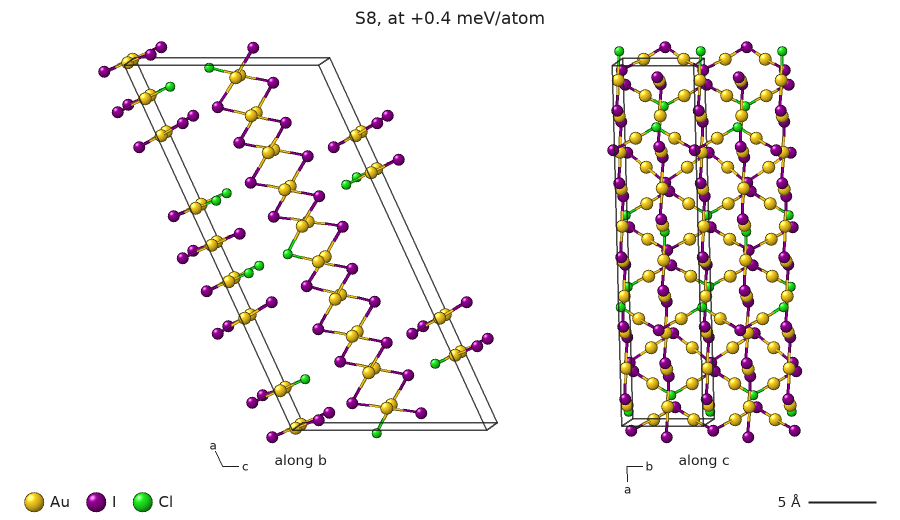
S8, at +0.4 meV/atom, seen along b (left) and along c (right), with its conventional cell outlined.

S9, with 40 atoms in the cell that was calculated:
Cm; a 29.980, b 6.012, c 14.641, α 90.0, β 114.1, γ 90.0
Au 4b 0.400 0.250 0.000
Au 2a 0.354 0.500 0.509
Au 2a 0.251 0.500 0.500
Au 4b 0.201 0.249 0.002
Au 2a 0.150 0.500 0.498
Au 2a 0.049 0.500 0.497
Au 4b 0.499 0.751 0.998
Au 2a 0.447 0.000 0.496
Au 2a 0.351 0.000 0.496
Au 4b 0.301 0.742 0.005
Au 2a 0.250 0.000 0.498
Au 2a 0.149 0.000 0.497
Au 4b 0.099 0.758 0.993
Au 2a 0.047 0.000 0.497
Au 2a 0.449 0.500 0.508
I 2a 0.275 0.500 0.348
I 2a 0.372 0.500 0.841
I 2a 0.131 0.500 0.146
I 2a 0.231 0.500 0.657
I 2a 0.068 0.500 0.339
I 2a 0.164 0.500 0.844
I 2a 0.424 0.000 0.158
I 2a 0.028 0.500 0.653
I 2a 0.472 0.000 0.839
I 2a 0.239 0.000 0.160
I 2a 0.333 0.000 0.653
I 2a 0.168 0.000 0.340
I 2a 0.270 0.000 0.851
I 2a 0.028 0.000 0.156
I 2a 0.129 0.000 0.655
I 2a 0.463 0.500 0.345
Cl 2a 0.329 0.500 0.145
Cl 2a 0.430 0.500 0.650
Cl 2a 0.371 0.000 0.355
Cl 2a 0.070 0.000 0.853
Au has 2 I/Cl at 2.37–2.60 Å.
Volume 30.10 Å³/atom. Energy +0.5 meV/atom.
By those neighbours, the Au polyhedra share corners with one another and form chains. All the bonds between cations and anions together form chains.

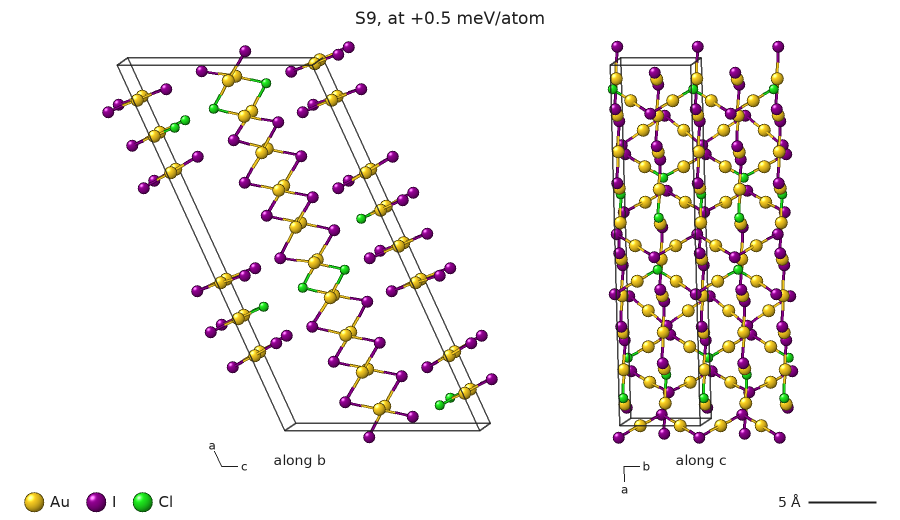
S9, at +0.5 meV/atom, seen along b (left) and along c (right), with its conventional cell outlined.

S10, with 40 atoms in the cell that was calculated:
Cm; a 27.385, b 6.009, c 17.977, α 90.0, β 125.5, γ 90.0
Au 4b 0.100 0.242 0.910
Au 2a 0.048 0.500 0.314
Au 2a 0.148 0.500 0.515
Au 4b 0.799 0.750 0.311
Au 2a 0.249 0.500 0.717
Au 2a 0.346 0.500 0.908
Au 4b 0.999 0.750 0.712
Au 2a 0.948 0.000 0.109
Au 2a 0.050 0.000 0.315
Au 4b 0.699 0.250 0.110
Au 2a 0.150 0.000 0.518
Au 2a 0.254 0.000 0.714
Au 4b 0.896 0.258 0.513
Au 2a 0.350 0.000 0.904
Au 2a 0.946 0.500 0.108
I 2a 0.859 0.500 0.273
I 2a 0.035 0.500 0.447
I 2a 0.037 0.500 0.938
I 2a 0.069 0.500 0.695
I 2a 0.061 0.500 0.182
I 2a 0.740 0.000 0.352
I 2a 0.756 0.000 0.066
I 2a 0.262 0.500 0.586
I 2a 0.936 0.000 0.241
I 2a 0.930 0.000 0.733
I 2a 0.959 0.000 0.485
I 2a 0.458 0.500 0.974
I 2a 0.143 0.000 0.657
I 2a 0.638 0.500 0.147
I 2a 0.164 0.000 0.387
I 2a 0.831 0.500 0.028
Cl 2a 0.359 0.000 0.780
Cl 2a 0.242 0.500 0.842
Cl 2a 0.157 0.000 0.884
Cl 2a 0.840 0.500 0.540
Au has 2 I/Cl at 2.37–2.60 Å.
Volume 30.11 Å³/atom. Energy +0.6 meV/atom.
By those neighbours, the Au polyhedra share corners with one another and form chains. All the bonds between cations and anions together form chains.

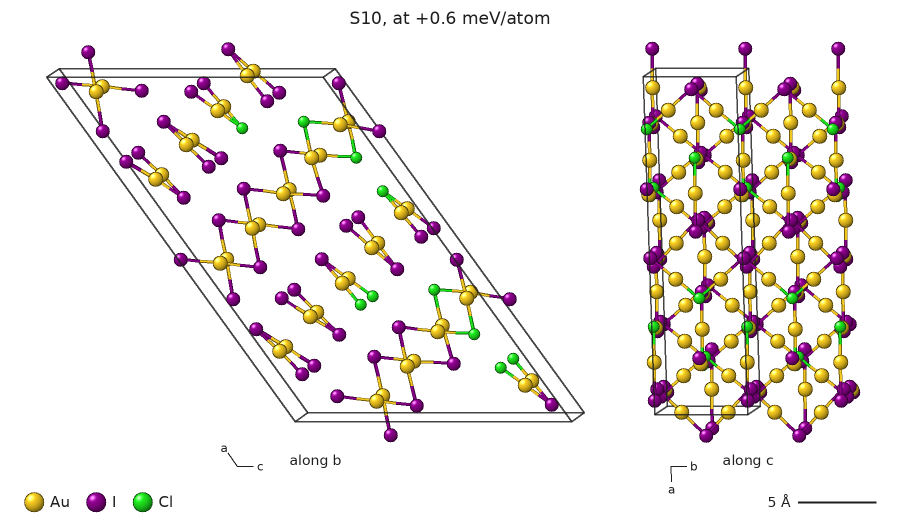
S10, at +0.6 meV/atom, seen along b (left) and along c (right), with its conventional cell outlined.

S11, with 40 atoms in the cell that was calculated:
Cm; a 29.847, b 6.062, c 14.597, α 90.0, β 114.1, γ 90.0
Au 4b 0.401 0.240 0.008
Au 2a 0.348 0.500 0.501
Au 2a 0.248 0.500 0.502
Au 4b 0.199 0.260 0.997
Au 2a 0.147 0.500 0.494
Au 2a 0.051 0.500 0.495
Au 4b 0.500 0.754 0.999
Au 2a 0.454 0.000 0.507
Au 2a 0.351 0.000 0.505
Au 4b 0.299 0.751 0.001
Au 2a 0.249 0.000 0.502
Au 2a 0.149 0.000 0.501
Au 4b 0.101 0.741 0.006
Au 2a 0.052 0.000 0.502
Au 2a 0.451 0.500 0.502
I 2a 0.336 0.500 0.158
I 2a 0.431 0.500 0.659
I 2a 0.266 0.500 0.342
I 2a 0.369 0.500 0.856
I 2a 0.226 0.500 0.659
I 2a 0.066 0.500 0.332
I 2a 0.038 0.500 0.661
I 2a 0.371 0.000 0.348
I 2a 0.469 0.000 0.840
I 2a 0.228 0.000 0.150
I 2a 0.331 0.000 0.662
I 2a 0.167 0.000 0.343
I 2a 0.260 0.000 0.843
I 2a 0.030 0.000 0.155
I 2a 0.470 0.500 0.345
I 2a 0.076 0.000 0.853
Cl 2a 0.127 0.500 0.145
Cl 2a 0.171 0.500 0.857
Cl 2a 0.430 0.000 0.148
Cl 2a 0.128 0.000 0.642
Au has 2 I/Cl at 2.36–2.61 Å.
Volume 30.15 Å³/atom. Energy +0.6 meV/atom.
By those neighbours, the Au polyhedra share corners with one another and form chains. All the bonds between cations and anions together form chains.

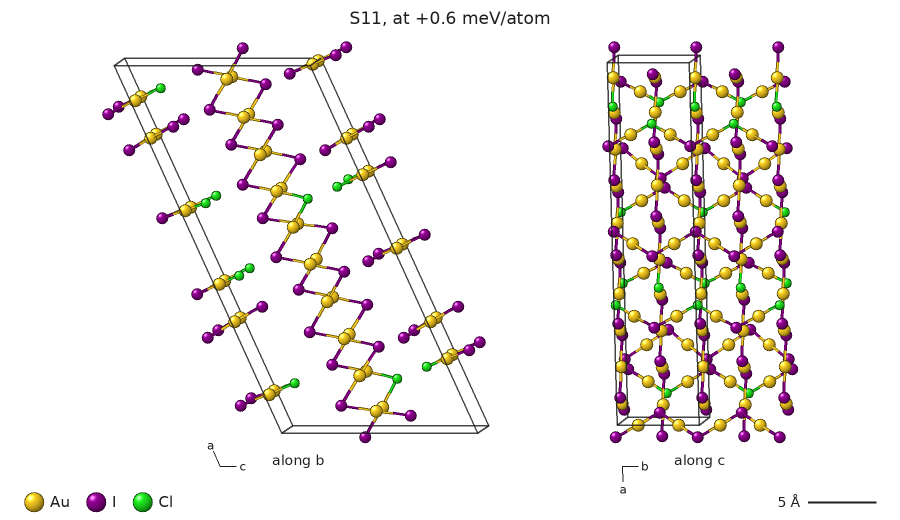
S11, at +0.6 meV/atom, seen along b (left) and along c (right), with its conventional cell outlined.

S12, with 40 atoms in the cell that was calculated:
Cm; a 27.387, b 6.018, c 17.940, α 90.0, β 125.4, γ 90.0
Au 4b 0.105 0.242 0.911
Au 2a 0.050 0.500 0.312
Au 2a 0.151 0.500 0.513
Au 4b 0.799 0.759 0.313
Au 2a 0.253 0.500 0.715
Au 2a 0.351 0.500 0.908
Au 4b 0.003 0.751 0.713
Au 2a 0.951 0.000 0.111
Au 2a 0.050 0.000 0.313
Au 4b 0.703 0.248 0.111
Au 2a 0.153 0.000 0.517
Au 2a 0.259 0.000 0.715
Au 4b 0.902 0.250 0.513
Au 2a 0.355 0.000 0.906
Au 2a 0.952 0.500 0.110
I 2a 0.858 0.500 0.279
I 2a 0.037 0.500 0.445
I 2a 0.042 0.500 0.940
I 2a 0.072 0.500 0.694
I 2a 0.066 0.500 0.182
I 2a 0.759 0.000 0.065
I 2a 0.265 0.500 0.582
I 2a 0.936 0.000 0.241
I 2a 0.937 0.000 0.740
I 2a 0.968 0.000 0.485
I 2a 0.463 0.500 0.977
I 2a 0.148 0.000 0.657
I 2a 0.644 0.500 0.152
I 2a 0.163 0.000 0.382
I 2a 0.836 0.500 0.031
I 2a 0.836 0.500 0.539
Cl 2a 0.363 0.000 0.782
Cl 2a 0.246 0.500 0.841
Cl 2a 0.744 0.000 0.344
Cl 2a 0.161 0.000 0.884
Au has 2 I/Cl at 2.36–2.61 Å.
Volume 30.11 Å³/atom. Energy +0.6 meV/atom.
By those neighbours, the Au polyhedra share corners with one another and form chains. All the bonds between cations and anions together form chains.

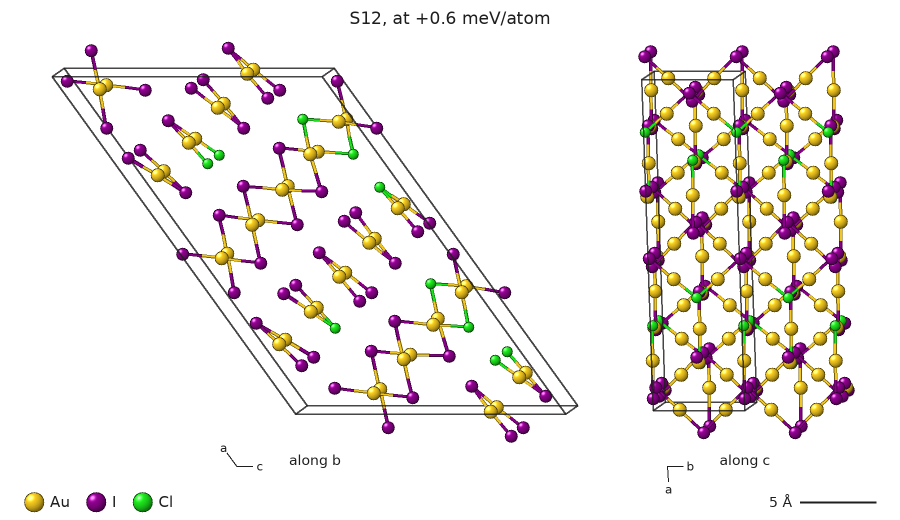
S12, at +0.6 meV/atom, seen along b (left) and along c (right), with its conventional cell outlined.

S13, with 40 atoms in the cell that was calculated:
Cm; a 27.159, b 6.057, c 17.891, α 90.0, β 125.1, γ 90.0
Au 4b 0.892 0.251 0.087
Au 2a 0.944 0.500 0.680
Au 2a 0.845 0.500 0.489
Au 4b 0.195 0.761 0.687
Au 2a 0.743 0.500 0.297
Au 2a 0.644 0.500 0.093
Au 4b 0.989 0.742 0.290
Au 2a 0.041 0.000 0.883
Au 2a 0.941 0.000 0.683
Au 4b 0.293 0.249 0.887
Au 2a 0.843 0.000 0.491
Au 2a 0.744 0.000 0.293
Au 4b 0.090 0.243 0.490
Au 2a 0.642 0.000 0.092
Au 2a 0.038 0.500 0.881
I 2a 0.132 0.500 0.714
I 2a 0.630 0.000 0.226
I 2a 0.958 0.500 0.548
I 2a 0.954 0.500 0.050
I 2a 0.923 0.500 0.804
I 2a 0.759 0.500 0.166
I 2a 0.231 0.000 0.924
I 2a 0.733 0.500 0.433
I 2a 0.054 0.000 0.749
I 2a 0.052 0.000 0.260
I 2a 0.529 0.500 0.016
I 2a 0.858 0.000 0.362
I 2a 0.349 0.500 0.842
I 2a 0.833 0.000 0.127
I 2a 0.153 0.500 0.958
I 2a 0.158 0.500 0.471
Cl 2a 0.935 0.500 0.320
Cl 2a 0.252 0.000 0.659
Cl 2a 0.030 0.000 0.509
Cl 2a 0.836 0.000 0.616
Au has 2 I/Cl at 2.36–2.61 Å.
Volume 30.09 Å³/atom. Energy +0.6 meV/atom.
By those neighbours, the Au polyhedra share corners with one another and form chains. All the bonds between cations and anions together form chains.

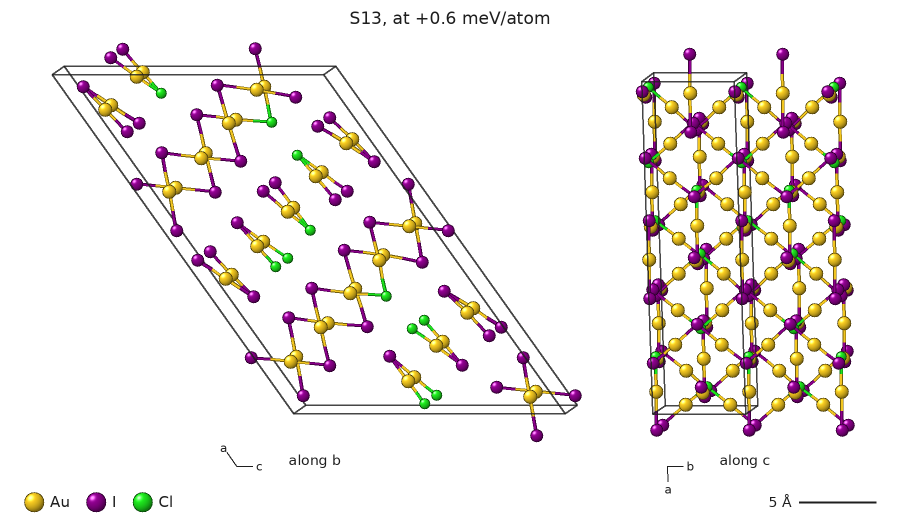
S13, at +0.6 meV/atom, seen along b (left) and along c (right), with its conventional cell outlined.

S14, with 40 atoms in the cell that was calculated:
Cm; a 27.216, b 6.050, c 17.896, α 90.0, β 125.2, γ 90.0
Au 4b 0.106 0.252 0.907
Au 2a 0.058 0.500 0.309
Au 2a 0.155 0.500 0.507
Au 4b 0.804 0.760 0.309
Au 2a 0.256 0.500 0.709
Au 2a 0.356 0.500 0.908
Au 4b 0.004 0.754 0.708
Au 2a 0.957 0.000 0.112
Au 2a 0.056 0.000 0.308
Au 4b 0.710 0.240 0.105
Au 2a 0.156 0.000 0.505
Au 2a 0.257 0.000 0.708
Au 4b 0.909 0.241 0.506
Au 2a 0.356 0.000 0.904
Au 2a 0.961 0.500 0.111
I 2a 0.864 0.500 0.277
I 2a 0.041 0.500 0.438
I 2a 0.040 0.500 0.935
I 2a 0.065 0.500 0.672
I 2a 0.076 0.500 0.181
I 2a 0.242 0.500 0.841
I 2a 0.269 0.500 0.576
I 2a 0.942 0.000 0.243
I 2a 0.940 0.000 0.740
I 2a 0.469 0.500 0.978
I 2a 0.143 0.000 0.638
I 2a 0.651 0.500 0.140
I 2a 0.172 0.000 0.883
I 2a 0.170 0.000 0.373
I 2a 0.847 0.500 0.040
I 2a 0.846 0.500 0.533
Cl 2a 0.362 0.000 0.777
Cl 2a 0.748 0.000 0.338
Cl 2a 0.766 0.000 0.077
Cl 2a 0.966 0.000 0.479
Au has 2 I/Cl at 2.36–2.61 Å.
Volume 30.11 Å³/atom. Energy +0.6 meV/atom.
By those neighbours, the Au polyhedra share corners with one another and form chains. All the bonds between cations and anions together form chains.

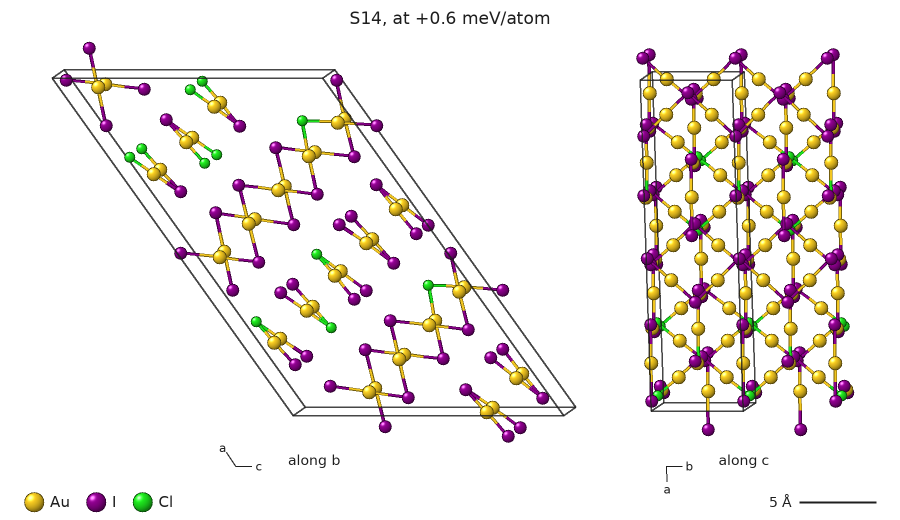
S14, at +0.6 meV/atom, seen along b (left) and along c (right), with its conventional cell outlined.

S15, with 40 atoms in the cell that was calculated:
Cm; a 27.032, b 6.088, c 17.819, α 90.0, β 124.9, γ 90.0
Au 4b 0.395 0.763 0.087
Au 2a 0.444 0.000 0.691
Au 2a 0.345 0.000 0.488
Au 4b 0.688 0.243 0.690
Au 2a 0.244 0.000 0.284
Au 2a 0.145 0.000 0.086
Au 4b 0.489 0.240 0.290
Au 2a 0.545 0.500 0.890
Au 2a 0.446 0.500 0.691
Au 4b 0.789 0.742 0.891
Au 2a 0.344 0.500 0.490
Au 2a 0.241 0.500 0.283
Au 4b 0.592 0.756 0.488
Au 2a 0.144 0.500 0.084
Au 2a 0.544 0.000 0.887
I 2a 0.126 0.500 0.213
I 2a 0.459 0.000 0.560
I 2a 0.430 0.000 0.824
I 2a 0.259 0.000 0.152
I 2a 0.750 0.500 0.660
I 2a 0.230 0.000 0.416
I 2a 0.561 0.500 0.759
I 2a 0.547 0.500 0.254
I 2a 0.529 0.500 0.519
I 2a 0.030 0.000 0.021
I 2a 0.356 0.500 0.355
I 2a 0.853 0.000 0.866
I 2a 0.334 0.500 0.118
I 2a 0.332 0.500 0.624
I 2a 0.658 0.000 0.951
I 2a 0.656 0.000 0.455
Cl 2a 0.634 0.000 0.720
Cl 2a 0.452 0.000 0.058
Cl 2a 0.433 0.000 0.320
Cl 2a 0.730 0.500 0.914
Au has 2 I/Cl at 2.36–2.61 Å.
Volume 30.05 Å³/atom. Energy +0.6 meV/atom.
By those neighbours, the Au polyhedra share corners with one another and form chains. All the bonds between cations and anions together form chains.

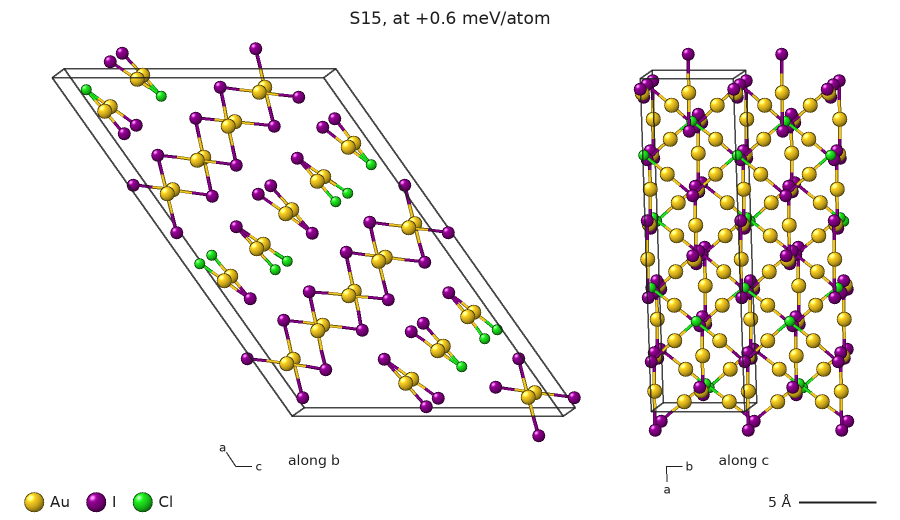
S15, at +0.6 meV/atom, seen along b (left) and along c (right), with its conventional cell outlined.

S16, with 40 atoms in the cell that was calculated:
Cm; a 27.299, b 6.003, c 17.979, α 90.0, β 125.1, γ 90.0
Au 4b 0.099 0.249 0.911
Au 2a 0.050 0.500 0.314
Au 2a 0.146 0.500 0.512
Au 4b 0.803 0.742 0.310
Au 2a 0.248 0.500 0.715
Au 2a 0.344 0.500 0.908
Au 4b 0.998 0.750 0.713
Au 2a 0.950 0.000 0.114
Au 2a 0.052 0.000 0.315
Au 4b 0.700 0.250 0.111
Au 2a 0.150 0.000 0.512
Au 2a 0.252 0.000 0.714
Au 4b 0.896 0.259 0.514
Au 2a 0.349 0.000 0.906
Au 2a 0.952 0.500 0.114
I 2a 0.032 0.500 0.442
I 2a 0.033 0.500 0.939
I 2a 0.064 0.500 0.685
I 2a 0.066 0.500 0.185
I 2a 0.745 0.000 0.348
I 2a 0.766 0.000 0.083
I 2a 0.261 0.500 0.585
I 2a 0.939 0.000 0.248
I 2a 0.930 0.000 0.736
I 2a 0.956 0.000 0.480
I 2a 0.456 0.500 0.975
I 2a 0.140 0.000 0.647
I 2a 0.636 0.500 0.142
I 2a 0.165 0.000 0.882
I 2a 0.167 0.000 0.383
I 2a 0.838 0.500 0.038
Cl 2a 0.858 0.500 0.279
Cl 2a 0.357 0.000 0.782
Cl 2a 0.240 0.500 0.840
Cl 2a 0.840 0.500 0.543
Au has 2 I/Cl at 2.36–2.61 Å.
Volume 30.12 Å³/atom. Energy +0.7 meV/atom.
By those neighbours, the Au polyhedra share corners with one another and form chains. All the bonds between cations and anions together form chains.

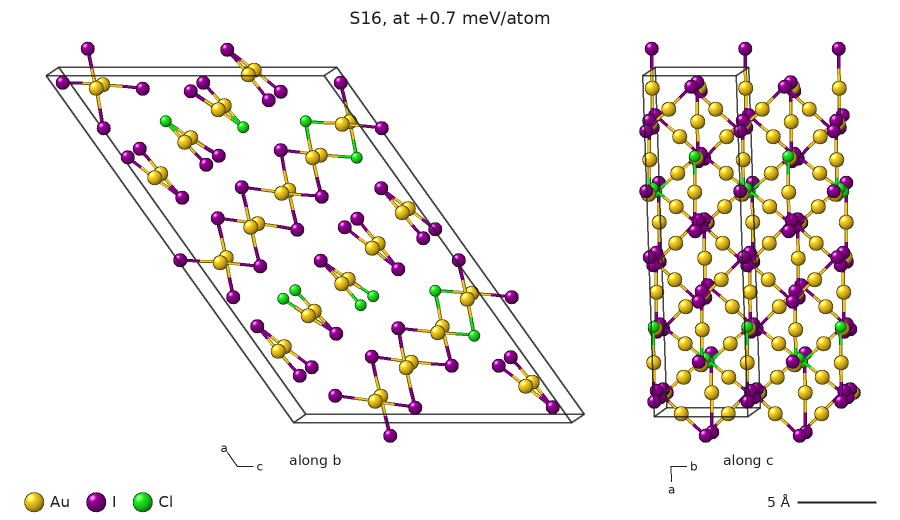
S16, at +0.7 meV/atom, seen along b (left) and along c (right), with its conventional cell outlined.

S17, with 40 atoms in the cell that was calculated:
Cm; a 29.858, b 6.062, c 14.598, α 90.0, β 114.1, γ 90.0
Au 4b 0.601 0.241 0.996
Au 2a 0.654 0.500 0.507
Au 2a 0.755 0.500 0.508
Au 4b 0.802 0.254 0.999
Au 2a 0.857 0.500 0.507
Au 2a 0.954 0.500 0.498
Au 4b 0.503 0.761 0.003
Au 2a 0.552 0.000 0.499
Au 2a 0.653 0.000 0.508
Au 4b 0.702 0.752 0.001
Au 2a 0.753 0.000 0.506
Au 2a 0.855 0.000 0.506
Au 4b 0.900 0.741 0.988
Au 2a 0.956 0.000 0.506
Au 2a 0.553 0.500 0.506
I 2a 0.665 0.500 0.844
I 2a 0.571 0.500 0.347
I 2a 0.736 0.500 0.666
I 2a 0.629 0.500 0.149
I 2a 0.773 0.500 0.350
I 2a 0.941 0.500 0.663
I 2a 0.835 0.500 0.159
I 2a 0.971 0.500 0.336
I 2a 0.631 0.000 0.664
I 2a 0.772 0.000 0.843
I 2a 0.670 0.000 0.347
I 2a 0.836 0.000 0.663
I 2a 0.735 0.000 0.160
I 2a 0.976 0.000 0.851
I 2a 0.875 0.000 0.348
I 2a 0.934 0.000 0.141
Cl 2a 0.872 0.500 0.849
Cl 2a 0.574 0.000 0.856
Cl 2a 0.530 0.000 0.143
Cl 2a 0.533 0.500 0.646
Au has 2 I/Cl at 2.36–2.62 Å.
Volume 30.14 Å³/atom. Energy +0.7 meV/atom.

S18, with 40 atoms in the cell that was calculated:
Cm; a 29.966, b 6.019, c 14.651, α 90.0, β 114.3, γ 90.0
Au 4b 0.099 0.750 0.999
Au 2a 0.149 0.000 0.498
Au 2a 0.251 0.000 0.500
Au 4b 0.301 0.759 0.006
Au 2a 0.353 0.000 0.508
Au 2a 0.449 0.000 0.509
Au 4b 0.499 0.747 0.999
Au 2a 0.048 0.500 0.500
Au 2a 0.149 0.500 0.498
Au 4b 0.198 0.243 0.993
Au 2a 0.250 0.500 0.499
Au 2a 0.351 0.500 0.498
Au 4b 0.399 0.250 0.002
Au 2a 0.447 0.500 0.497
Au 2a 0.049 0.000 0.497
I 2a 0.067 0.000 0.339
I 2a 0.231 0.000 0.658
I 2a 0.133 0.000 0.157
I 2a 0.371 0.000 0.843
I 2a 0.274 0.000 0.347
I 2a 0.069 0.500 0.840
I 2a 0.463 0.000 0.348
I 2a 0.131 0.500 0.657
I 2a 0.029 0.500 0.156
I 2a 0.268 0.500 0.852
I 2a 0.168 0.500 0.340
I 2a 0.333 0.500 0.655
I 2a 0.235 0.500 0.147
I 2a 0.469 0.500 0.839
I 2a 0.029 0.000 0.654
I 2a 0.424 0.500 0.160
Cl 2a 0.168 0.000 0.854
Cl 2a 0.429 0.000 0.650
Cl 2a 0.329 0.000 0.146
Cl 2a 0.371 0.500 0.357
Au has 2 I/Cl at 2.36–2.61 Å.
Volume 30.12 Å³/atom. Energy +0.7 meV/atom.

S19, with 40 atoms in the cell that was calculated:
Cm; a 29.988, b 6.034, c 14.597, α 90.0, β 114.1, γ 90.0
Au 4b 0.117 0.750 0.987
Au 2a 0.174 0.000 0.500
Au 2a 0.271 0.000 0.489
Au 4b 0.319 0.759 0.994
Au 2a 0.368 0.000 0.490
Au 2a 0.468 0.000 0.495
Au 4b 0.017 0.253 0.990
Au 2a 0.065 0.500 0.491
Au 2a 0.170 0.500 0.494
Au 4b 0.217 0.249 0.986
Au 2a 0.271 0.500 0.496
Au 2a 0.369 0.500 0.499
Au 4b 0.417 0.241 0.985
Au 2a 0.470 0.500 0.501
Au 2a 0.068 0.000 0.501
I 2a 0.184 0.000 0.827
I 2a 0.089 0.000 0.348
I 2a 0.258 0.000 0.654
I 2a 0.150 0.000 0.146
I 2a 0.288 0.000 0.327
I 2a 0.448 0.000 0.652
I 2a 0.084 0.500 0.828
I 2a 0.483 0.000 0.331
I 2a 0.147 0.500 0.647
I 2a 0.051 0.500 0.150
I 2a 0.293 0.500 0.841
I 2a 0.191 0.500 0.338
I 2a 0.253 0.500 0.144
I 2a 0.481 0.500 0.833
I 2a 0.389 0.500 0.344
I 2a 0.444 0.500 0.138
Cl 2a 0.390 0.000 0.844
Cl 2a 0.345 0.000 0.134
Cl 2a 0.347 0.500 0.638
Cl 2a 0.047 0.000 0.641
Au has 2 I/Cl at 2.36–2.61 Å.
Volume 30.14 Å³/atom. Energy +0.7 meV/atom.

S20, with 40 atoms in the cell that was calculated:
Cm; a 30.002, b 6.011, c 14.643, α 90.0, β 114.1, γ 90.0
Au 4b 0.100 0.748 0.999
Au 2a 0.152 0.000 0.501
Au 2a 0.253 0.000 0.500
Au 4b 0.302 0.759 0.005
Au 2a 0.354 0.000 0.508
Au 2a 0.449 0.000 0.507
Au 4b 0.500 0.749 0.000
Au 2a 0.048 0.500 0.497
Au 2a 0.151 0.500 0.497
Au 4b 0.201 0.250 0.000
Au 2a 0.252 0.500 0.499
Au 2a 0.351 0.500 0.497
Au 4b 0.399 0.243 0.995
Au 2a 0.446 0.500 0.495
Au 2a 0.049 0.000 0.499
I 2a 0.167 0.000 0.841
I 2a 0.070 0.000 0.344
I 2a 0.235 0.000 0.659
I 2a 0.134 0.000 0.157
I 2a 0.275 0.000 0.346
I 2a 0.065 0.500 0.840
I 2a 0.463 0.000 0.344
I 2a 0.130 0.500 0.653
I 2a 0.031 0.500 0.158
I 2a 0.274 0.500 0.852
I 2a 0.170 0.500 0.340
I 2a 0.334 0.500 0.656
I 2a 0.239 0.500 0.158
I 2a 0.465 0.500 0.841
I 2a 0.027 0.000 0.653
I 2a 0.425 0.500 0.149
Cl 2a 0.373 0.000 0.856
Cl 2a 0.430 0.000 0.649
Cl 2a 0.329 0.000 0.146
Cl 2a 0.370 0.500 0.355
Au has 2 I/Cl at 2.36–2.61 Å.
Volume 30.12 Å³/atom. Energy +0.7 meV/atom.

S21, with 40 atoms in the cell that was calculated:
Cm; a 30.138, b 6.004, c 14.613, α 90.0, β 114.5, γ 90.0
Au 4b 0.600 0.250 0.004
Au 2a 0.651 0.500 0.499
Au 2a 0.749 0.500 0.500
Au 4b 0.801 0.258 0.010
Au 2a 0.853 0.500 0.506
Au 2a 0.948 0.500 0.505
Au 4b 0.999 0.247 0.000
Au 2a 0.546 0.000 0.494
Au 2a 0.649 0.000 0.492
Au 4b 0.700 0.748 0.004
Au 2a 0.746 0.000 0.491
Au 2a 0.850 0.000 0.490
Au 4b 0.899 0.747 0.001
Au 2a 0.946 0.000 0.492
Au 2a 0.547 0.500 0.495
I 2a 0.666 0.500 0.844
I 2a 0.569 0.500 0.341
I 2a 0.732 0.500 0.660
I 2a 0.634 0.500 0.164
I 2a 0.870 0.500 0.840
I 2a 0.772 0.500 0.348
I 2a 0.566 0.000 0.844
I 2a 0.961 0.500 0.342
I 2a 0.630 0.000 0.648
I 2a 0.531 0.000 0.158
I 2a 0.771 0.000 0.855
I 2a 0.829 0.000 0.644
I 2a 0.737 0.000 0.163
I 2a 0.967 0.000 0.839
I 2a 0.526 0.500 0.651
I 2a 0.925 0.000 0.159
Cl 2a 0.929 0.500 0.647
Cl 2a 0.829 0.500 0.150
Cl 2a 0.669 0.000 0.353
Cl 2a 0.870 0.000 0.350
Au has 2 I/Cl at 2.36–2.61 Å.
Volume 30.08 Å³/atom. Energy +0.7 meV/atom.

S22, with 40 atoms in the cell that was calculated:
Cm; a 27.228, b 6.038, c 17.905, α 90.0, β 125.1, γ 90.0
Au 4b 0.095 0.259 0.916
Au 2a 0.050 0.500 0.309
Au 2a 0.148 0.500 0.512
Au 4b 0.795 0.758 0.316
Au 2a 0.250 0.500 0.720
Au 2a 0.350 0.500 0.915
Au 4b 0.998 0.749 0.715
Au 2a 0.950 0.000 0.113
Au 2a 0.047 0.000 0.309
Au 4b 0.702 0.239 0.113
Au 2a 0.150 0.000 0.511
Au 2a 0.254 0.000 0.718
Au 4b 0.898 0.248 0.515
Au 2a 0.352 0.000 0.913
Au 2a 0.952 0.500 0.112
I 2a 0.853 0.500 0.279
I 2a 0.034 0.500 0.439
I 2a 0.061 0.500 0.682
I 2a 0.066 0.500 0.179
I 2a 0.236 0.500 0.852
I 2a 0.263 0.500 0.587
I 2a 0.933 0.000 0.242
I 2a 0.936 0.000 0.751
I 2a 0.962 0.000 0.482
I 2a 0.463 0.500 0.980
I 2a 0.141 0.000 0.648
I 2a 0.640 0.500 0.142
I 2a 0.160 0.000 0.892
I 2a 0.161 0.000 0.377
I 2a 0.838 0.500 0.045
I 2a 0.834 0.500 0.545
Cl 2a 0.359 0.000 0.787
Cl 2a 0.038 0.500 0.941
Cl 2a 0.740 0.000 0.346
Cl 2a 0.759 0.000 0.085
Au has 2 I/Cl at 2.36–2.61 Å.
Volume 30.10 Å³/atom. Energy +0.7 meV/atom.

S23, with 40 atoms in the cell that was calculated:
Cm; a 27.382, b 6.018, c 17.921, α 90.0, β 125.3, γ 90.0
Au 4b 0.885 0.241 0.086
Au 2a 0.940 0.500 0.688
Au 2a 0.838 0.500 0.484
Au 4b 0.188 0.750 0.685
Au 2a 0.735 0.500 0.278
Au 2a 0.638 0.500 0.086
Au 4b 0.986 0.751 0.284
Au 2a 0.039 0.000 0.888
Au 2a 0.940 0.000 0.687
Au 4b 0.291 0.257 0.884
Au 2a 0.836 0.000 0.483
Au 2a 0.731 0.000 0.281
Au 4b 0.087 0.251 0.484
Au 2a 0.636 0.000 0.090
Au 2a 0.041 0.500 0.890
I 2a 0.126 0.500 0.719
I 2a 0.951 0.500 0.553
I 2a 0.945 0.500 0.053
I 2a 0.917 0.500 0.304
I 2a 0.927 0.500 0.821
I 2a 0.254 0.000 0.657
I 2a 0.234 0.000 0.925
I 2a 0.724 0.500 0.410
I 2a 0.054 0.000 0.758
I 2a 0.051 0.000 0.256
I 2a 0.023 0.000 0.513
I 2a 0.526 0.500 0.021
I 2a 0.842 0.000 0.342
I 2a 0.827 0.000 0.619
I 2a 0.156 0.500 0.966
I 2a 0.151 0.500 0.452
Cl 2a 0.626 0.000 0.213
Cl 2a 0.742 0.500 0.152
Cl 2a 0.345 0.500 0.852
Cl 2a 0.829 0.000 0.114
Au has 2 I/Cl at 2.36–2.61 Å.
Volume 30.12 Å³/atom. Energy +0.7 meV/atom.

S24, with 40 atoms in the cell that was calculated:
Cm; a 27.345, b 6.064, c 17.867, α 90.0, β 125.5, γ 90.0
Au 4b 0.107 0.247 0.912
Au 2a 0.054 0.500 0.311
Au 2a 0.154 0.500 0.513
Au 4b 0.802 0.759 0.313
Au 2a 0.254 0.500 0.715
Au 2a 0.358 0.500 0.912
Au 4b 0.002 0.760 0.714
Au 2a 0.956 0.000 0.107
Au 2a 0.050 0.000 0.308
Au 4b 0.707 0.239 0.111
Au 2a 0.151 0.000 0.512
Au 2a 0.253 0.000 0.713
Au 4b 0.903 0.248 0.512
Au 2a 0.357 0.000 0.916
Au 2a 0.956 0.500 0.111
I 2a 0.858 0.500 0.272
I 2a 0.366 0.000 0.781
I 2a 0.039 0.500 0.442
I 2a 0.039 0.500 0.933
I 2a 0.064 0.500 0.686
I 2a 0.070 0.500 0.181
I 2a 0.246 0.500 0.853
I 2a 0.267 0.500 0.581
I 2a 0.935 0.000 0.232
I 2a 0.965 0.000 0.477
I 2a 0.471 0.500 0.976
I 2a 0.139 0.000 0.646
I 2a 0.649 0.500 0.146
I 2a 0.178 0.000 0.896
I 2a 0.165 0.000 0.379
I 2a 0.841 0.500 0.544
Cl 2a 0.748 0.000 0.346
Cl 2a 0.763 0.000 0.082
Cl 2a 0.944 0.000 0.739
Cl 2a 0.852 0.500 0.044
Au has 2 I/Cl at 2.36–2.61 Å.
Volume 30.15 Å³/atom. Energy +0.7 meV/atom.

S25, with 40 atoms in the cell that was calculated:
C2/m; a 30.181, b 5.998, c 14.586, α 90.0, β 114.0, γ 90.0
Au 4e 0.250 0.250 0.000
Au 2d 0.000 0.500 0.500
Au 4i 0.401 0.000 0.496
Au 8j 0.049 0.258 0.994
Au 4i 0.298 0.000 0.496
Au 4i 0.201 0.000 0.495
Au 8j 0.349 0.754 0.995
Au 4i 0.098 0.000 0.497
Au 2c 0.000 0.000 0.500
I 4i 0.183 0.500 0.166
I 4i 0.080 0.500 0.662
I 4i 0.219 0.500 0.841
I 4i 0.379 0.000 0.651
I 4i 0.182 0.000 0.650
I 4i 0.017 0.000 0.339
I 4i 0.078 0.000 0.149
I 4i 0.118 0.000 0.848
Cl 4i 0.479 0.000 0.146
Cl 4i 0.222 0.000 0.356
Au has 2 I/Cl at 2.36–2.61 Å.
Volume 30.14 Å³/atom. Energy +0.7 meV/atom.

S26, with 40 atoms in the cell that was calculated:
Cm; a 29.863, b 6.058, c 14.607, α 90.0, β 114.3, γ 90.0
Au 4b 0.896 0.758 0.989
Au 2a 0.849 0.000 0.506
Au 2a 0.748 0.000 0.505
Au 4b 0.698 0.759 0.993
Au 2a 0.647 0.000 0.499
Au 2a 0.550 0.000 0.500
Au 4b 0.500 0.739 0.005
Au 2a 0.952 0.500 0.508
Au 2a 0.850 0.500 0.507
Au 4b 0.798 0.245 0.998
Au 2a 0.749 0.500 0.505
Au 2a 0.649 0.500 0.505
Au 4b 0.599 0.250 0.997
Au 2a 0.551 0.500 0.506
Au 2a 0.950 0.000 0.507
I 2a 0.832 0.000 0.158
I 2a 0.931 0.000 0.665
I 2a 0.767 0.000 0.346
I 2a 0.626 0.000 0.155
I 2a 0.727 0.000 0.662
I 2a 0.565 0.000 0.337
I 2a 0.930 0.500 0.142
I 2a 0.536 0.000 0.663
I 2a 0.869 0.500 0.348
I 2a 0.969 0.500 0.853
I 2a 0.728 0.500 0.147
I 2a 0.831 0.500 0.664
I 2a 0.666 0.500 0.346
I 2a 0.763 0.500 0.842
I 2a 0.970 0.000 0.348
I 2a 0.574 0.500 0.840
Cl 2a 0.867 0.000 0.850
Cl 2a 0.670 0.000 0.853
Cl 2a 0.528 0.500 0.146
Cl 2a 0.628 0.500 0.645
Au has 2 I/Cl at 2.36–2.61 Å.
Volume 30.11 Å³/atom. Energy +0.7 meV/atom.

S480, with 20 atoms in the cell that was calculated:
P1; a 4.270, b 4.270, c 33.027, α 90.0, β 90.0, γ 90.5
Au 0.603 0.441 0.008
Au 0.100 0.446 0.803
Au 0.602 0.946 0.592
Au 0.095 0.441 0.403
Au 0.599 0.444 0.197
Au 0.094 0.949 0.008
Au 0.599 0.946 0.803
Au 0.099 0.443 0.592
Au 0.602 0.948 0.403
Au 0.097 0.945 0.197
I 0.349 0.696 0.946
I 0.350 0.696 0.738
I 0.350 0.695 0.528
I 0.348 0.695 0.340
I 0.348 0.695 0.133
I 0.849 0.196 0.867
I 0.850 0.195 0.656
I 0.848 0.194 0.261
Cl 0.848 0.195 0.458
Cl 0.848 0.195 0.063
Au has 2 I/Cl at 2.35–2.61 Å.
Volume 30.11 Å³/atom. Energy +4.4 meV/atom.
By those neighbours, the Au polyhedra share corners with one another and form chains. All the bonds between cations and anions together form chains.

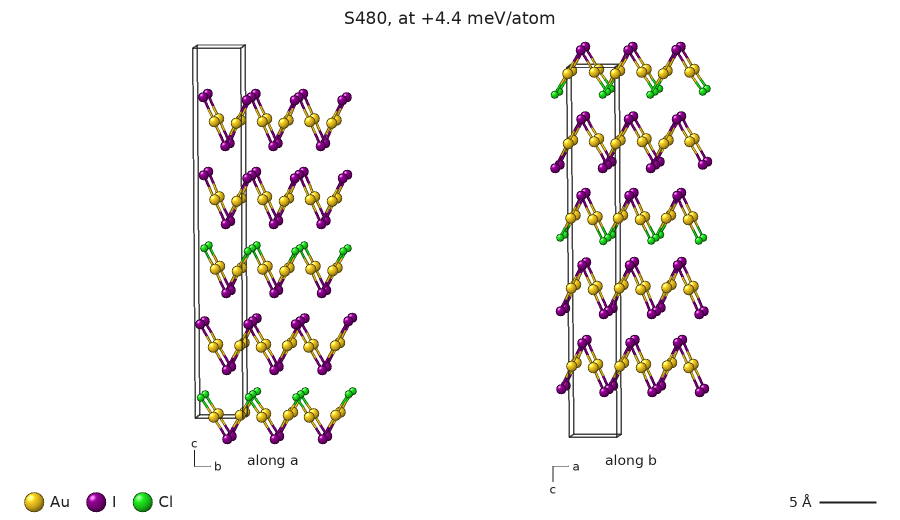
S480, at +4.4 meV/atom, seen along a (left) and along b (right), with its conventional cell outlined.

S531, with 20 atoms in the cell that was calculated:
Cmm2; a 5.960, b 6.090, c 33.204, α 90.0, β 90.0, γ 90.0
Au 4d 0.751 0.000 0.502
Au 4d 0.251 0.000 0.292
Au 4d 0.749 0.000 0.103
Au 4d 0.249 0.000 0.895
Au 4e 0.500 0.749 0.709
I 2a 0.000 0.000 0.438
I 2b 0.500 0.000 0.356
I 2a 0.000 0.000 0.228
I 2a 0.000 0.000 0.040
I 2b 0.500 0.000 0.958
I 2b 0.500 0.000 0.773
I 2b 0.500 0.000 0.566
I 2a 0.000 0.000 0.646
Cl 2b 0.500 0.000 0.158
Cl 2a 0.000 0.000 0.841
Au has 2 I/Cl at 2.34–2.60 Å.
Volume 30.13 Å³/atom. Energy +5.6 meV/atom.
By those neighbours, the Au polyhedra share corners with one another and form chains. All the bonds between cations and anions together form chains.

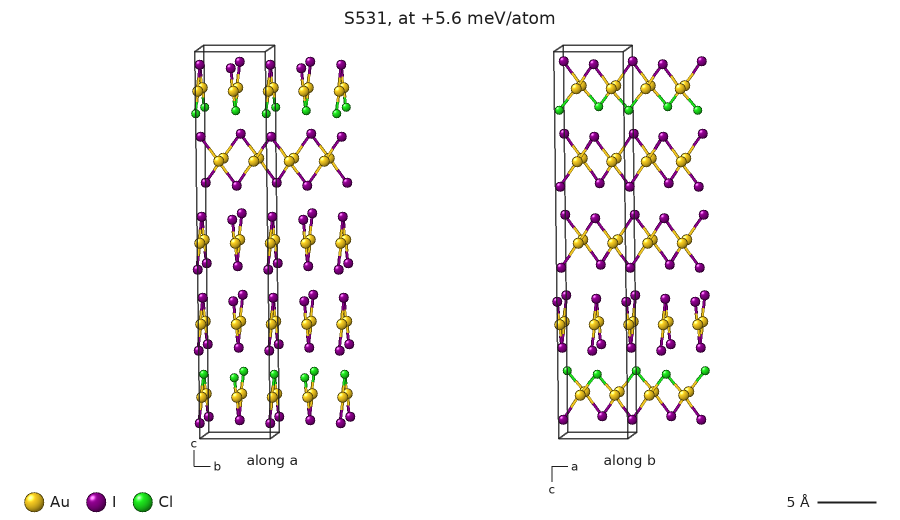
S531, at +5.6 meV/atom, seen along a (left) and along b (right), with its conventional cell outlined.

S575, with 40 atoms in the cell that was calculated:
P1; a 6.025, b 14.712, c 15.164, α 113.0, β 100.4, γ 90.6
Au 0.856 0.006 0.202
Au 0.361 0.006 0.202
Au 0.160 0.504 0.302
Au 0.255 0.500 0.510
Au 0.069 0.003 0.600
Au 0.553 0.003 0.601
Au 0.320 0.494 0.717
Au 0.159 0.372 0.823
Au 0.262 0.009 0.003
Au 0.766 0.008 0.003
Au 0.580 0.516 0.085
Au 0.661 0.506 0.303
Au 0.454 0.998 0.399
Au 0.957 0.999 0.399
Au 0.755 0.507 0.510
Au 0.817 0.506 0.713
Au 0.664 0.004 0.801
Au 0.165 0.003 0.801
Au 0.728 0.626 0.944
Au 0.079 0.499 0.079
I 0.170 0.841 0.329
I 0.085 0.355 0.133
I 0.241 0.656 0.468
I 0.141 0.163 0.268
I 0.385 0.846 0.747
I 0.263 0.344 0.552
I 0.573 0.847 0.134
I 0.534 0.363 0.923
I 0.639 0.658 0.256
I 0.545 0.165 0.060
I 0.780 0.851 0.541
I 0.678 0.351 0.346
I 0.836 0.661 0.676
I 0.742 0.155 0.474
I 0.984 0.850 0.945
I 0.942 0.160 0.849
Cl 0.382 0.638 0.860
Cl 0.340 0.142 0.655
Cl 0.805 0.354 0.726
Cl 0.080 0.635 0.036
Au has 2 I/Cl at 2.29–2.61 Å.
Volume 30.30 Å³/atom. Energy +6.0 meV/atom.
By those neighbours, the Au polyhedra share corners with one another and form chains. All the bonds between cations and anions together form chains.

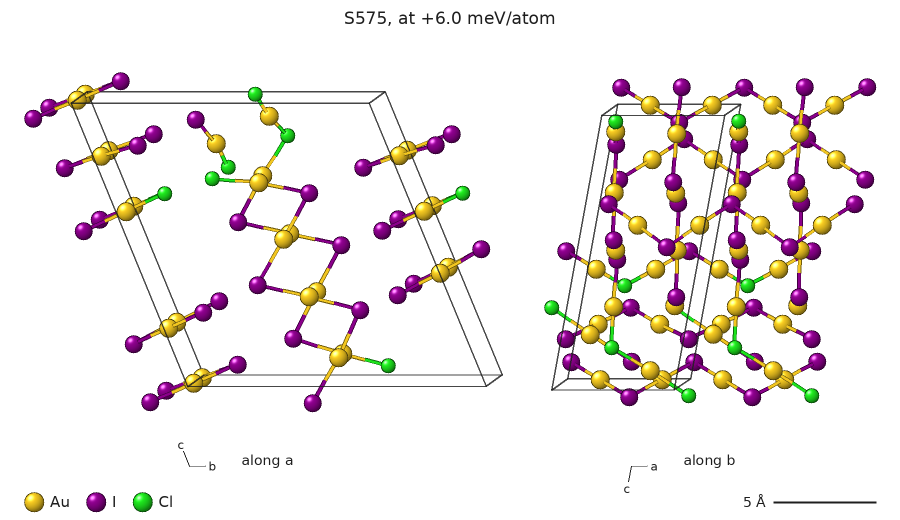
S575, at +6.0 meV/atom, seen along a (left) and along b (right), with its conventional cell outlined.

S680, with 20 atoms in the cell that was calculated:
P1; a 4.251, b 4.267, c 33.691, α 89.9, β 86.5, γ 89.0
Au 0.860 0.256 0.025
Au 0.479 0.254 0.801
Au 0.585 0.254 0.593
Au 0.186 0.258 0.389
Au 0.782 0.262 0.186
Au 0.359 0.759 0.025
Au 0.978 0.754 0.801
Au 0.084 0.755 0.593
Au 0.685 0.758 0.389
Au 0.286 0.758 0.186
I 0.638 0.506 0.962
I 0.259 0.504 0.738
I 0.367 0.506 0.530
I 0.465 0.509 0.326
I 0.698 0.004 0.865
I 0.802 0.003 0.657
I 0.906 0.008 0.452
I 0.004 0.010 0.248
Cl 0.560 0.510 0.132
Cl 0.086 0.009 0.078
Au has 2 I/Cl at 2.34–2.61 Å.
Volume 30.49 Å³/atom. Energy +8.0 meV/atom.
By those neighbours, the Au polyhedra share corners with one another and form chains. All the bonds between cations and anions together form chains.

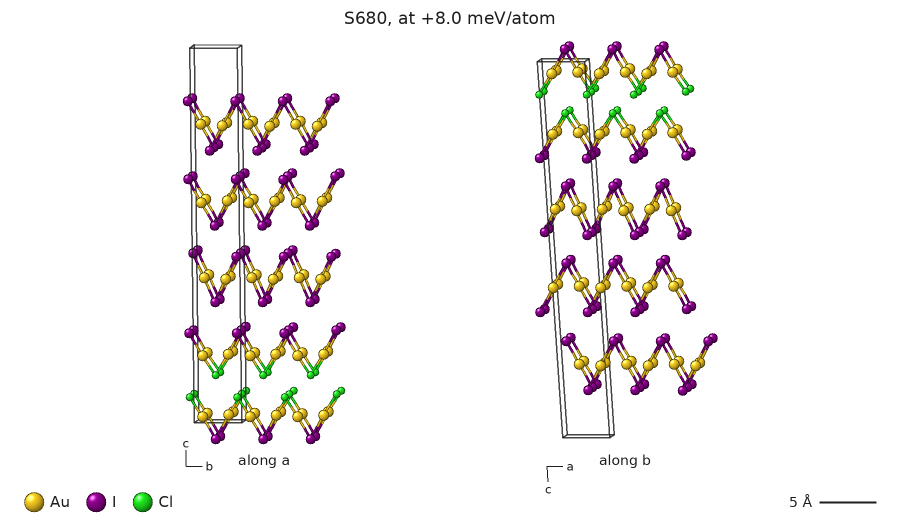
S680, at +8.0 meV/atom, seen along a (left) and along b (right), with its conventional cell outlined.

The lowest state's formation energy from the elements is 0.010 eV per atom. It lies at +38.9 meV/atom against the lowest mixture of the competing phases that were tried. At 0 K in this potential, Au5I4Cl is unstable against decomposition into AuCl3, Au and AuI3. In this potential, at 100 and 200 K Au5I4Cl is unstable, and would split into Au, AuCl3 and AuI3; at 300 K it is unstable, and would split into Au, AuCl3 and I2; at 450, 600, 750 and 900 K it is unstable, and would split into Au, I2 gas and ICl gas.
